# The vibrations of Zr5Se4Xe12N24Cl12

The nominal charges in Zr5Se4Xe12N24Cl12 are Zr +4, Se +4, Xe +4, N -3 and Cl -1. These are the harmonic vibrations of its low states, in a learned interatomic potential.

## S1, at 0.0 meV/atom

Harmonic phonons, in a supercell of 57 atoms: the mean frequency is 7.64 THz and the highest 71.25 THz.
This small supercell only interpolates most wave vectors, so imaginary modes in it are weak evidence of instability. They came out at q = (0.5, 0.5, 0), 1.41i THz (its cell is too large to follow); q = (0.5, 0.5, 0.5), 1.41i THz (its cell is too large to follow); q = (0.5, 0, 0), 1.41i THz (its cell is too large to follow); q = (0.5, 0, 0.5), 1.41i THz (its cell is too large to follow).
On the mesh, 3.6% of the modes came out below 0.3i THz. Imaginary modes count as real in what follows.
The zero-point energy is 47.8 meV/atom. The vibrational free energy is -50.8 meV/atom at 300 K and -455.4 at 900 K, with entropies of 6.04 and 9.09 k per atom.

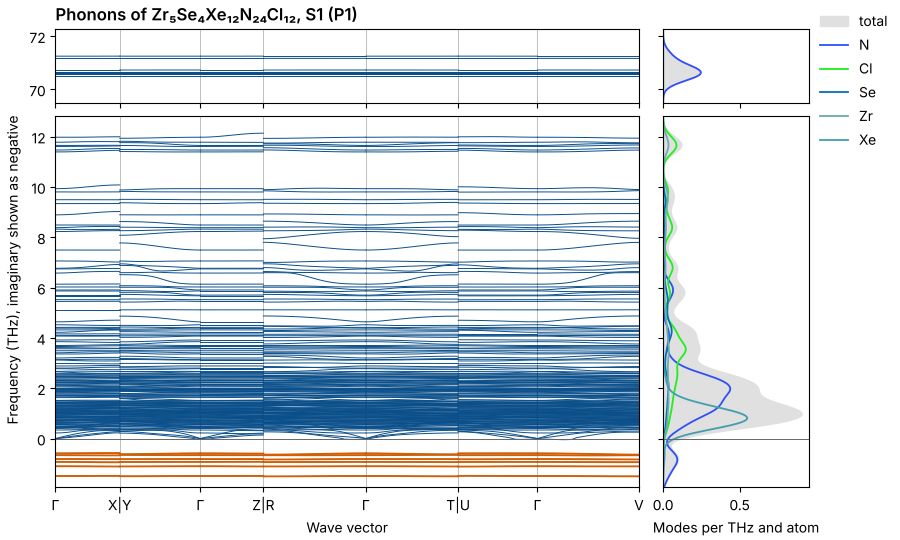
The phonon dispersion of S1, the lowest state, and its density of states by element, from finite displacements in a supercell of 456 atoms in the learned potential, with no splitting of longitudinal and transverse optical modes at Γ (the frequency axis is broken). Branches fall to 1.50i THz, but the energy rises when the atoms are moved along the softest, so that may be a roughness of the potential, and is no sound sign of an instability. The top tenth of the frequency range, which ends near 71.3 THz, is 100% N by kinetic energy.

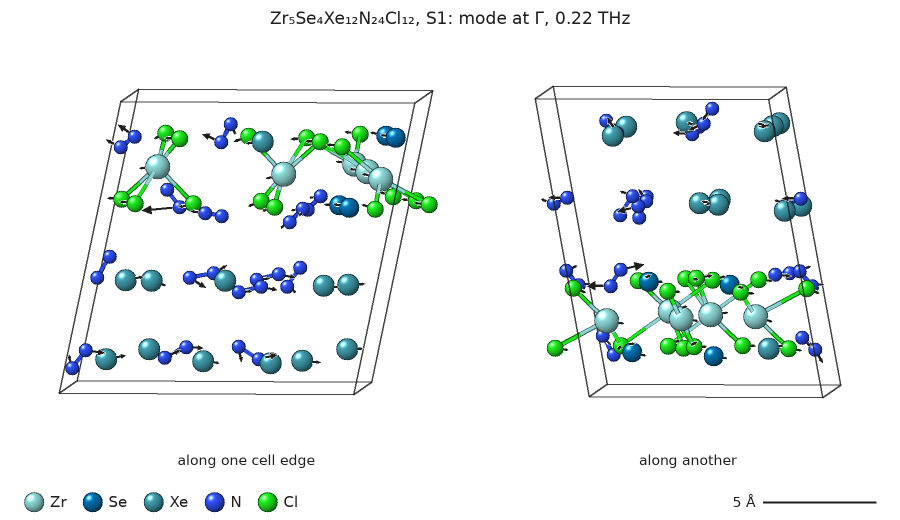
The lowest real optical mode at Γ, in S1: 0.22 THz (7 cm⁻¹). By kinetic energy it is 41% Xe, 24% N, 13% Cl and 13% Zr. The arrows give the atoms' displacements, much enlarged and seen along two edges of the cell. Those under 15% of the largest are left out.

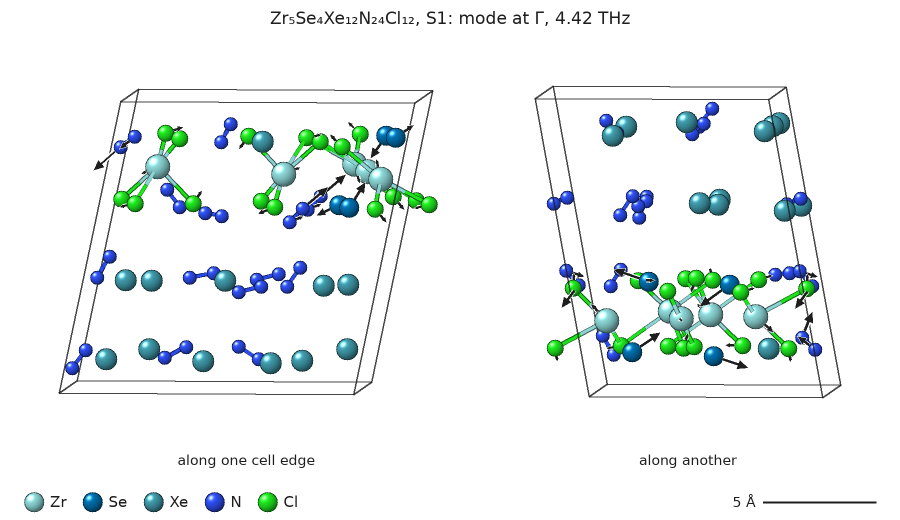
The mode at Γ in which Se carries most of the motion, in S1: 4.42 THz (147 cm⁻¹). By kinetic energy it is 75% Se. The arrows give the atoms' displacements, much enlarged and seen along two edges of the cell. Those under 15% of the largest are left out.

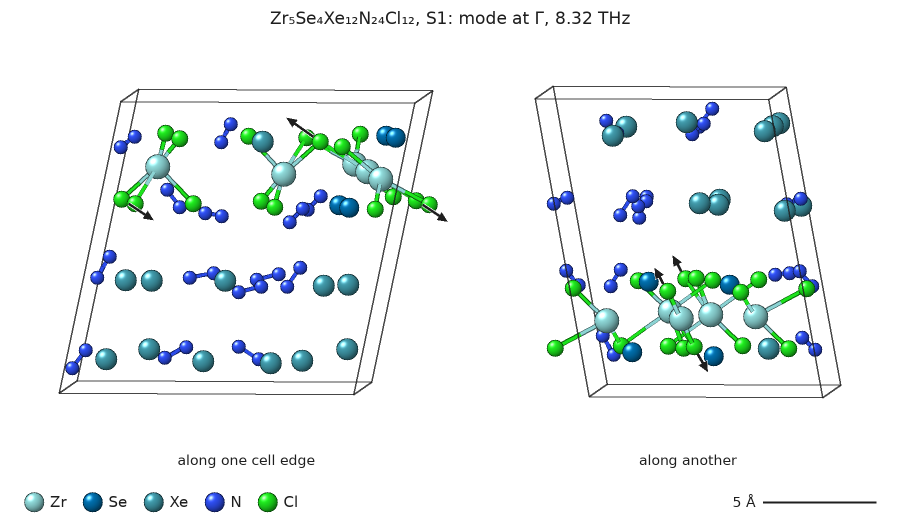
The mode at Γ in which Cl carries most of the motion, in S1: 8.32 THz (278 cm⁻¹). By kinetic energy it is 93% Cl. The arrows give the atoms' displacements, much enlarged and seen along two edges of the cell. Those under 15% of the largest are left out.

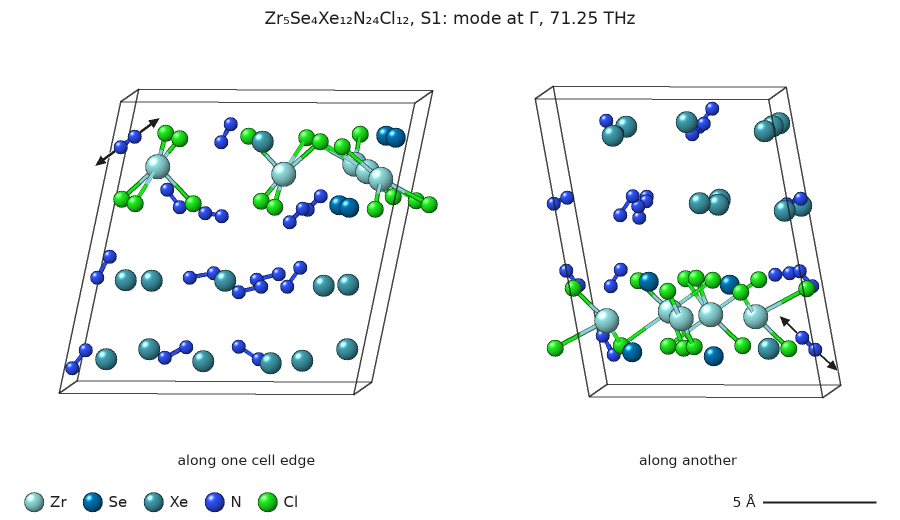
The highest mode at Γ, in S1: 71.25 THz (2377 cm⁻¹). By kinetic energy it is 100% N. The arrows give the atoms' displacements, much enlarged and seen along two edges of the cell. Those under 15% of the largest are left out.

## S2, at 0.0 meV/atom

Harmonic phonons, in a supercell of 57 atoms: the mean frequency is 7.63 THz and the highest 71.17 THz.
This small supercell only interpolates most wave vectors, so imaginary modes in it are weak evidence of instability. They came out at q = (0.5, 0.5, 0.5), 1.53i THz (its cell is too large to follow); q = (0.5, 0, 0), 1.52i THz (its cell is too large to follow); q = (0.5, 0, 0.5), 1.52i THz (its cell is too large to follow); q = (0, 0, 0), 1.52i THz.
On the mesh, 3.5% of the modes came out below 0.3i THz. Imaginary modes count as real in what follows.
The zero-point energy is 47.7 meV/atom. The vibrational free energy is -51.7 meV/atom at 300 K and -458.0 at 900 K, with entropies of 6.07 and 9.12 k per atom.

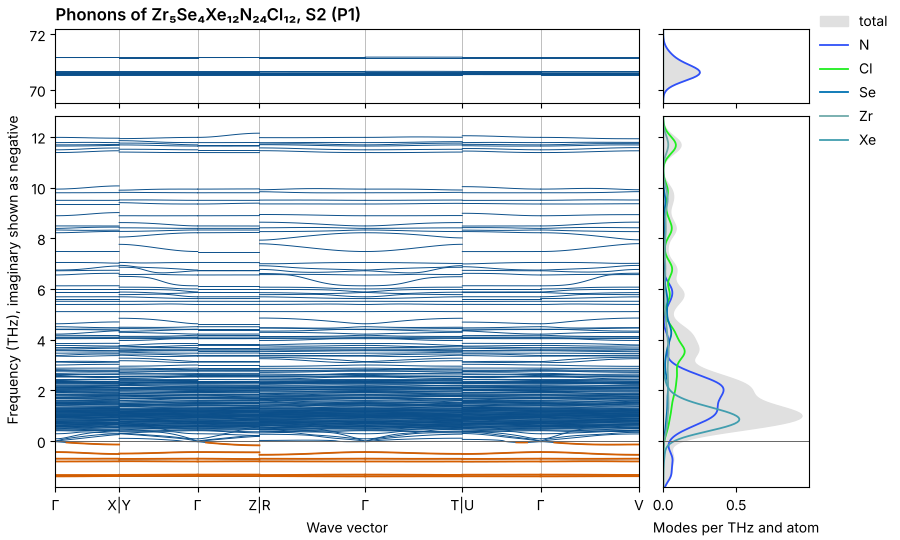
The phonon dispersion of S2, at 0.0 meV/atom, and its density of states by element, from finite displacements in a supercell of 456 atoms in the learned potential, with no splitting of longitudinal and transverse optical modes at Γ (the frequency axis is broken). Branches fall to 1.39i THz, but the energy rises when the atoms are moved along the softest, so that may be a roughness of the potential, and is no sound sign of an instability. The top tenth of the frequency range, which ends near 71.2 THz, is 100% N by kinetic energy.

## S3, at +0.1 meV/atom

Harmonic phonons, in a supercell of 57 atoms: the mean frequency is 7.63 THz and the highest 71.22 THz.
This small supercell only interpolates most wave vectors, so imaginary modes in it are weak evidence of instability. They came out at q = (0.5, 0.5, 0), 1.37i THz (its cell is too large to follow); q = (0.5, 0.5, 0.5), 1.37i THz (its cell is too large to follow); q = (0.5, 0, 0), 1.37i THz (its cell is too large to follow); q = (0.5, 0, 0.5), 1.37i THz (its cell is too large to follow).
On the mesh, 4.7% of the modes came out below 0.3i THz. Imaginary modes count as real in what follows.
The zero-point energy is 47.9 meV/atom. The vibrational free energy is -50.7 meV/atom at 300 K and -455.0 at 900 K, with entropies of 6.04 and 9.08 k per atom.

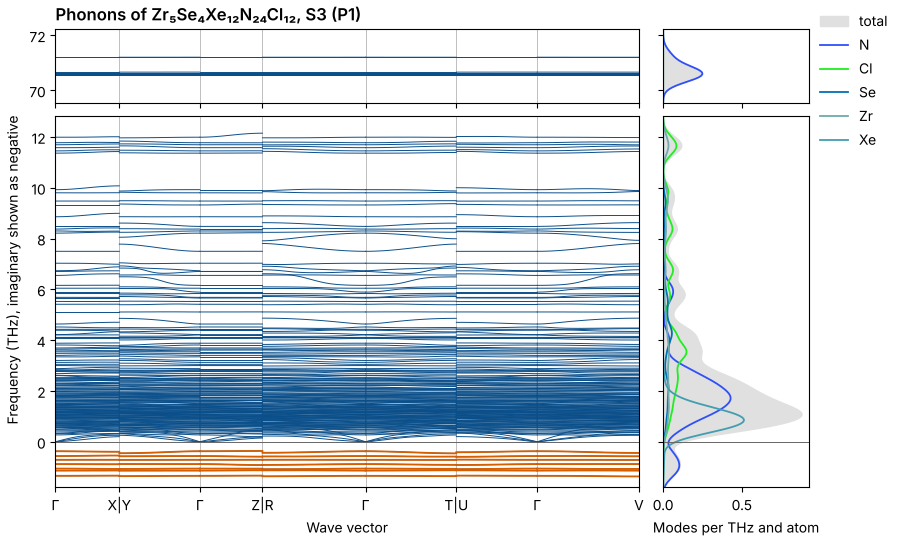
The phonon dispersion of S3, at +0.1 meV/atom, and its density of states by element, from finite displacements in a supercell of 456 atoms in the learned potential, with no splitting of longitudinal and transverse optical modes at Γ (the frequency axis is broken). Branches fall to 1.36i THz, but the energy rises when the atoms are moved along the softest, so that may be a roughness of the potential, and is no sound sign of an instability. The top tenth of the frequency range, which ends near 71.2 THz, is 100% N by kinetic energy.
